# Valence photoemission: SrVPo3, polymorph S1

The nominal charges in SrVPo3 are Sr +2, V +4 and Po -2.

An X-ray ejects a valence electron from close to a nucleus, where its orbital is much as in the free atom. So the spectrum is the density of filled states, with each element's s, p, d and f parts weighted by that atomic shell's cross-section: I(E) = Σ (σ/s) × D(E), with s the share that is explained below. The weights fall at different rates as the photons harden, so two photon energies tell the orbitals apart.

The states are from r²SCAN, at a cutoff of 500 eV, on the structure that r²SCAN+rVV10 relaxed, and are repeated in LAK, a meta-GGA of another design, for an error bar. Their energies are Kohn–Sham levels, which put localised bands at too small a binding energy. Spin–orbit splitting, satellites, lifetimes and the angle of emission are left out. Spectra are broadened to 0.6 eV at half height.

A cross-section is for a whole electron, while D(E) counts only the part of each state that lies inside the atoms' spheres. So each cross-section is divided by the share of the free atom's orbital that lies inside the same sphere. That is rough where the share is small, as for a cation's empty outer shells.

Nothing bound by more than 34 eV is shown.

Polymorph S1 has the space group P1 and 20 atoms in its cell. Taken as metals: SrVPo3, Po, V.

Spins in S1 are parallel (ferromagnetic), the lowest of the calculated orders that fit this cell, though those were compared in another arrangement of the atoms. No phase here has a Hubbard U.

For reference, SrPo, Po and V are relaxed in the same way and put through the same calculation. They made up the lowest mixture of competing phases at 0 K in the learned potential of the structure search. DFT may favour another mixture, so a sample that split could hold other phases, with other spectra.

The cross-sections are calculated for free atoms in their ground configurations, in the Hartree–Fock–Slater model, without relativity. For each electron of a shell l they are σ = (4π²αω/3)[l R(l − 1)² + (l + 1) R(l + 1)²]/(2l + 1), with R the radial dipole integral to the continuum. Each orbital is given the cross-section of the element's outermost shell of that kind. Where the filled s or p shell beneath is in the valence too, states within 6 eV of that deep band's peak are given the deep shell's cross-section instead. A d or f part with no such shell in the valence is mostly the neighbours' tails, and gets no weight.

| Shell | Level in the free atom (eV) | Barns per electron at 1.5 keV | Barns per electron at 6 keV | Radius set for the sphere (Å) | Share inside it |
| --- | --- | --- | --- | --- | --- |
| V 4s | -6.6 | 262 | 11.9 | 1.45 | 0.361 |
| V 4p | -3.5 | 66.4 | 1 | 1.45 | 0.122 |
| V 3d | -9.8 | 137 | 0.454 | 1.45 | 0.957 |
| Sr 5s | -5.0 | 171 | 10.7 | 1.45 | 0.14 |
| Sr 5p | -2.9 | 72.1 | 2.2 | 1.45 | 0.0359 |
| Sr 4p | -27.7 | 1700 | 52.2 | 1.45 | 0.968 |
| Sr 4d | -4.0 | 280 | 2.1 | 1.45 | 0.616 |
| Po 6s | -16.3 | 754 | 58.8 | 1.4 | 0.744 |
| Po 6p | -8.2 | 527 | 38.9 | 1.4 | 0.525 |
| Po 5d | -44.8 | 4730 | 197 | 1.4 | 0.996 |

## SrVPo3, polymorph S1

In r²SCAN, on a 6×6×3 mesh, the Fermi level is at 2.9976 eV. The settings and the last cycles are below, and then, as a sample of VASP's projections, those of the highest filled band of spin up at the first k-point. The atoms are 4 V, 4 Sr, 12 Po, in that order.

```
ENCUT = 500
ISMEAR = 0
SIGMA = 0.1
ISPIN = 2
METAGGA = R2SCAN
LORBIT = 1
RWIGS = 1.45 1.45 1.4

       N       E                     dE             d eps       ncg     rms          rms(c)
DAV:  21    -0.870817566804E+03   -0.40947E-04   -0.30866E-04 51144   0.131E-01    0.936E-02
DAV:  22    -0.870817581783E+03   -0.14979E-04   -0.49353E-05 29512   0.757E-02
   1 F= -.87081758E+03 E0= -.87080141E+03  d E =-.323421E-01  mag=     6.2440

band   156 # energy    2.75098632 # occ.  0.99975691
ion      s     py     pz     px    dxy    dyz    dz2    dxz  x2-y2  fy3x2   fxyz   fyz2    fz3   fxz2   fzx2    fx3    tot
    1  0.000  0.000  0.000  0.000  0.234  0.005  0.000  0.000  0.000  0.000  0.000  0.000  0.000  0.000  0.000  0.000  0.239
    2  0.000  0.000  0.000  0.000  0.221  0.003  0.000  0.000  0.001  0.000  0.000  0.000  0.000  0.000  0.000  0.000  0.226
    3  0.000  0.000  0.000  0.000  0.197  0.002  0.000  0.000  0.000  0.000  0.000  0.000  0.000  0.000  0.000  0.000  0.200
    4  0.000  0.000  0.000  0.000  0.225  0.004  0.000  0.001  0.001  0.000  0.000  0.000  0.000  0.000  0.000  0.000  0.231
    5  0.000  0.000  0.000  0.000  0.000  0.000  0.000  0.000  0.000  0.000  0.000  0.000  0.000  0.000  0.000  0.000  0.000
    6  0.000  0.000  0.000  0.000  0.000  0.000  0.000  0.000  0.000  0.000  0.000  0.000  0.000  0.000  0.000  0.000  0.000
    7  0.000  0.000  0.000  0.000  0.000  0.000  0.000  0.000  0.000  0.000  0.000  0.000  0.000  0.000  0.000  0.000  0.000
    8  0.000  0.000  0.000  0.000  0.000  0.000  0.000  0.000  0.000  0.000  0.000  0.000  0.000  0.000  0.000  0.000  0.000
    9  0.000  0.003  0.000  0.000  0.000  0.000  0.000  0.000  0.000  0.000  0.000  0.000  0.000  0.000  0.000  0.000  0.005
   10  0.000  0.000  0.000  0.000  0.000  0.000  0.000  0.000  0.000  0.000  0.000  0.000  0.000  0.000  0.000  0.000  0.001
   11  0.000  0.003  0.000  0.000  0.000  0.000  0.000  0.000  0.000  0.000  0.000  0.000  0.000  0.000  0.000  0.000  0.005
   12  0.000  0.000  0.000  0.000  0.000  0.000  0.000  0.000  0.000  0.000  0.000  0.000  0.000  0.000  0.000  0.000  0.001
   13  0.000  0.004  0.000  0.000  0.000  0.000  0.000  0.000  0.000  0.000  0.001  0.000  0.000  0.000  0.000  0.000  0.005
   14  0.000  0.000  0.000  0.000  0.000  0.000  0.000  0.000  0.000  0.000  0.000  0.000  0.000  0.000  0.000  0.000  0.001
   15  0.000  0.005  0.000  0.000  0.000  0.000  0.000  0.000  0.000  0.000  0.000  0.000  0.000  0.000  0.000  0.000  0.006
   16  0.000  0.000  0.000  0.000  0.000  0.000  0.000  0.000  0.000  0.000  0.000  0.000  0.000  0.000  0.000  0.000  0.001
   17  0.000  0.001  0.000  0.000  0.000  0.000  0.000  0.000  0.000  0.000  0.000  0.000  0.000  0.000  0.000  0.000  0.002
   18  0.000  0.001  0.000  0.000  0.000  0.000  0.000  0.000  0.000  0.000  0.000  0.000  0.000  0.000  0.000  0.000  0.001
   19  0.000  0.002  0.000  0.000  0.000  0.000  0.000  0.000  0.000  0.000  0.000  0.000  0.000  0.000  0.000  0.000  0.002
   20  0.000  0.001  0.000  0.000  0.000  0.000  0.000  0.000  0.000  0.000  0.000  0.000  0.000  0.000  0.000  0.000  0.001
tot    0.000  0.023  0.000  0.001  0.879  0.015  0.001  0.001  0.003  0.001  0.002  0.001  0.000  0.000  0.000  0.000  0.927
```

In LAK, on a 6×6×3 mesh, the Fermi level is at 3.3575 eV. The settings and the last cycles are below, and then, as a sample of VASP's projections, those of the highest filled band of spin up at the first k-point. The atoms are 4 V, 4 Sr, 12 Po, in that order.

```
ENCUT = 500
ISMEAR = 0
SIGMA = 0.1
ISPIN = 2
METAGGA = LAK
LORBIT = 1
RWIGS = 1.45 1.45 1.4

       N       E                     dE             d eps       ncg     rms          rms(c)
DAV:  26     0.689667030465E+03   -0.20342E-04   -0.13053E-04 35640   0.673E-02    0.169E-02
DAV:  27     0.689667017894E+03   -0.12571E-04   -0.50327E-05 30008   0.462E-02
   1 F= 0.68966702E+03 E0= 0.68968226E+03  d E =-.304873E-01  mag=     6.2956

band   156 # energy    3.04252344 # occ.  0.99999580
ion      s     py     pz     px    dxy    dyz    dz2    dxz  x2-y2  fy3x2   fxyz   fyz2    fz3   fxz2   fzx2    fx3    tot
    1  0.001  0.000  0.000  0.000  0.007  0.001  0.005  0.000  0.011  0.000  0.000  0.000  0.000  0.000  0.000  0.000  0.026
    2  0.002  0.000  0.000  0.000  0.004  0.000  0.005  0.000  0.012  0.000  0.000  0.000  0.000  0.000  0.000  0.000  0.023
    3  0.000  0.000  0.000  0.000  0.006  0.000  0.007  0.000  0.001  0.000  0.000  0.000  0.000  0.000  0.000  0.000  0.016
    4  0.000  0.000  0.000  0.000  0.004  0.001  0.008  0.000  0.001  0.000  0.000  0.000  0.000  0.000  0.000  0.000  0.014
    5  0.000  0.000  0.000  0.003  0.000  0.000  0.000  0.000  0.000  0.000  0.000  0.000  0.000  0.000  0.000  0.001  0.005
    6  0.000  0.000  0.000  0.003  0.000  0.000  0.000  0.001  0.000  0.000  0.000  0.000  0.000  0.000  0.000  0.001  0.005
    7  0.000  0.000  0.000  0.003  0.000  0.000  0.000  0.000  0.000  0.000  0.000  0.000  0.000  0.000  0.000  0.001  0.005
    8  0.000  0.000  0.000  0.004  0.000  0.000  0.000  0.001  0.000  0.000  0.000  0.000  0.000  0.000  0.000  0.001  0.006
    9  0.001  0.001  0.001  0.001  0.000  0.000  0.000  0.000  0.000  0.000  0.000  0.000  0.000  0.000  0.000  0.000  0.003
   10  0.000  0.000  0.000  0.000  0.000  0.000  0.000  0.000  0.000  0.000  0.000  0.000  0.000  0.000  0.000  0.000  0.001
   11  0.001  0.000  0.001  0.001  0.000  0.000  0.000  0.000  0.000  0.000  0.000  0.000  0.000  0.000  0.000  0.000  0.004
   12  0.000  0.000  0.000  0.001  0.000  0.000  0.000  0.000  0.000  0.000  0.000  0.000  0.000  0.000  0.000  0.000  0.001
   13  0.001  0.000  0.002  0.001  0.000  0.000  0.000  0.000  0.000  0.000  0.000  0.000  0.000  0.000  0.000  0.000  0.004
   14  0.000  0.000  0.000  0.000  0.000  0.000  0.000  0.000  0.000  0.000  0.000  0.000  0.000  0.000  0.000  0.000  0.001
   15  0.001  0.001  0.001  0.001  0.000  0.000  0.000  0.000  0.000  0.000  0.000  0.000  0.000  0.000  0.000  0.000  0.004
   16  0.000  0.000  0.000  0.000  0.000  0.000  0.000  0.000  0.000  0.000  0.000  0.000  0.000  0.000  0.000  0.000  0.001
   17  0.000  0.003  0.002  0.078  0.000  0.000  0.000  0.000  0.000  0.000  0.000  0.000  0.000  0.000  0.000  0.000  0.083
   18  0.000  0.001  0.000  0.095  0.000  0.000  0.000  0.000  0.000  0.000  0.000  0.000  0.000  0.000  0.000  0.000  0.095
   19  0.000  0.002  0.003  0.112  0.000  0.000  0.000  0.000  0.000  0.000  0.000  0.000  0.000  0.000  0.000  0.000  0.118
   20  0.000  0.001  0.000  0.094  0.000  0.000  0.000  0.000  0.000  0.000  0.000  0.000  0.000  0.000  0.000  0.000  0.095
tot    0.007  0.011  0.012  0.398  0.020  0.003  0.026  0.004  0.025  0.000  0.000  0.000  0.000  0.001  0.000  0.003  0.510
```

The filled states of r²SCAN, per eV and atom, summed from VASP's projections with a Gaussian of standard deviation 0.15 eV, and the two spectra in barns per eV and atom, are below. Rows with next to no filled states are left out.

| Binding energy (eV) | V s | V p | V d | Sr s | Sr p | Sr d | Po s | Po p | Po d | At 1.5 keV | At 6 keV |
| --- | --- | --- | --- | --- | --- | --- | --- | --- | --- | --- | --- |
| -0.4 | 0.000 | 0.000 | 0.001 | 0.000 | 0.000 | 0.000 | 0.000 | 0.001 | 0.000 | 9.61 | 0.56 |
| -0.2 | 0.000 | 0.001 | 0.017 | 0.000 | 0.000 | 0.000 | 0.000 | 0.010 | 0.000 | 38 | 2.24 |
| 0.0 | 0.001 | 0.003 | 0.087 | 0.000 | 0.000 | 0.002 | 0.001 | 0.057 | 0.001 | 101 | 6.05 |
| 0.2 | 0.001 | 0.007 | 0.174 | 0.000 | 0.001 | 0.005 | 0.003 | 0.142 | 0.002 | 196 | 12 |
| 0.4 | 0.002 | 0.009 | 0.225 | 0.001 | 0.003 | 0.011 | 0.005 | 0.239 | 0.004 | 303 | 18.7 |
| 0.6 | 0.003 | 0.009 | 0.270 | 0.001 | 0.004 | 0.017 | 0.006 | 0.314 | 0.005 | 401 | 25 |
| 0.8 | 0.003 | 0.010 | 0.314 | 0.001 | 0.007 | 0.023 | 0.006 | 0.389 | 0.006 | 476 | 29.8 |
| 1.0 | 0.003 | 0.012 | 0.295 | 0.002 | 0.008 | 0.027 | 0.006 | 0.425 | 0.006 | 509 | 32 |
| 1.2 | 0.003 | 0.013 | 0.264 | 0.002 | 0.007 | 0.022 | 0.005 | 0.395 | 0.006 | 498 | 31.3 |
| 1.4 | 0.003 | 0.016 | 0.252 | 0.003 | 0.006 | 0.013 | 0.005 | 0.355 | 0.006 | 467 | 29.5 |
| 1.6 | 0.004 | 0.016 | 0.220 | 0.003 | 0.005 | 0.008 | 0.006 | 0.333 | 0.006 | 440 | 28 |
| 1.8 | 0.005 | 0.016 | 0.177 | 0.006 | 0.006 | 0.008 | 0.007 | 0.337 | 0.006 | 414 | 26.6 |
| 2.0 | 0.005 | 0.014 | 0.139 | 0.007 | 0.004 | 0.007 | 0.007 | 0.299 | 0.005 | 372 | 24.1 |
| 2.2 | 0.004 | 0.012 | 0.103 | 0.005 | 0.003 | 0.005 | 0.005 | 0.237 | 0.004 | 325 | 21.3 |
| 2.4 | 0.004 | 0.015 | 0.090 | 0.004 | 0.002 | 0.004 | 0.005 | 0.234 | 0.003 | 298 | 19.6 |
| 2.6 | 0.004 | 0.017 | 0.087 | 0.003 | 0.002 | 0.003 | 0.005 | 0.239 | 0.003 | 285 | 18.8 |
| 2.8 | 0.004 | 0.017 | 0.080 | 0.002 | 0.002 | 0.002 | 0.005 | 0.218 | 0.003 | 269 | 17.8 |
| 3.0 | 0.005 | 0.016 | 0.076 | 0.001 | 0.002 | 0.001 | 0.006 | 0.207 | 0.002 | 248 | 16.4 |
| 3.2 | 0.006 | 0.016 | 0.067 | 0.001 | 0.001 | 0.001 | 0.005 | 0.185 | 0.002 | 219 | 14.4 |
| 3.4 | 0.005 | 0.012 | 0.052 | 0.001 | 0.001 | 0.001 | 0.004 | 0.145 | 0.002 | 179 | 11.8 |
| 3.6 | 0.004 | 0.008 | 0.034 | 0.001 | 0.000 | 0.000 | 0.003 | 0.097 | 0.001 | 150 | 9.96 |
| 3.8 | 0.009 | 0.010 | 0.024 | 0.000 | 0.000 | 0.000 | 0.006 | 0.105 | 0.001 | 156 | 10.4 |
| 4.0 | 0.016 | 0.016 | 0.027 | 0.000 | 0.000 | 0.000 | 0.009 | 0.154 | 0.002 | 188 | 12.5 |
| 4.2 | 0.023 | 0.017 | 0.025 | 0.000 | 0.000 | 0.000 | 0.010 | 0.177 | 0.002 | 215 | 14.4 |
| 4.4 | 0.028 | 0.017 | 0.021 | 0.000 | 0.000 | 0.000 | 0.009 | 0.182 | 0.002 | 217 | 14.5 |
| 4.6 | 0.031 | 0.011 | 0.018 | 0.000 | 0.000 | 0.000 | 0.008 | 0.152 | 0.002 | 193 | 12.9 |
| 4.8 | 0.030 | 0.005 | 0.015 | 0.000 | 0.000 | 0.000 | 0.006 | 0.109 | 0.001 | 155 | 10.3 |
| 5.0 | 0.026 | 0.002 | 0.014 | 0.000 | 0.000 | 0.000 | 0.004 | 0.086 | 0.001 | 115 | 7.62 |
| 5.2 | 0.017 | 0.001 | 0.010 | 0.000 | 0.000 | 0.000 | 0.002 | 0.057 | 0.001 | 75.7 | 5.01 |
| 5.4 | 0.007 | 0.000 | 0.005 | 0.000 | 0.000 | 0.000 | 0.001 | 0.024 | 0.000 | 39.6 | 2.62 |
| 5.6 | 0.001 | 0.000 | 0.001 | 0.000 | 0.000 | 0.000 | 0.000 | 0.004 | 0.000 | 14.8 | 0.98 |
| 11.2 | 0.000 | 0.000 | 0.000 | 0.000 | 0.000 | 0.000 | 0.001 | 0.000 | 0.000 | 30.3 | 2.32 |
| 11.4 | 0.000 | 0.000 | 0.000 | 0.000 | 0.000 | 0.000 | 0.029 | 0.000 | 0.000 | 133 | 10.2 |
| 11.6 | 0.000 | 0.000 | 0.000 | 0.000 | 0.004 | 0.001 | 0.305 | 0.000 | 0.000 | 325 | 24.9 |
| 11.8 | 0.000 | 0.000 | 0.000 | 0.001 | 0.009 | 0.002 | 0.680 | 0.000 | 0.000 | 448 | 34.4 |
| 12.0 | 0.000 | 0.000 | 0.000 | 0.001 | 0.005 | 0.001 | 0.356 | 0.000 | 0.000 | 362 | 27.8 |
| 12.2 | 0.000 | 0.000 | 0.000 | 0.000 | 0.001 | 0.000 | 0.071 | 0.000 | 0.000 | 214 | 16.4 |
| 12.4 | 0.000 | 0.002 | 0.002 | 0.000 | 0.000 | 0.000 | 0.127 | 0.000 | 0.000 | 195 | 15 |
| 12.6 | 0.001 | 0.004 | 0.006 | 0.000 | 0.000 | 0.000 | 0.292 | 0.001 | 0.000 | 288 | 22.2 |
| 12.8 | 0.002 | 0.005 | 0.008 | 0.000 | 0.000 | 0.000 | 0.418 | 0.001 | 0.000 | 384 | 29.7 |
| 13.0 | 0.002 | 0.006 | 0.008 | 0.000 | 0.000 | 0.000 | 0.443 | 0.002 | 0.000 | 420 | 32.4 |
| 13.2 | 0.003 | 0.006 | 0.005 | 0.000 | 0.000 | 0.000 | 0.393 | 0.002 | 0.000 | 394 | 30.3 |
| 13.4 | 0.003 | 0.006 | 0.003 | 0.000 | 0.000 | 0.000 | 0.321 | 0.002 | 0.000 | 337 | 25.9 |
| 13.6 | 0.004 | 0.005 | 0.002 | 0.000 | 0.000 | 0.000 | 0.261 | 0.001 | 0.000 | 275 | 21.1 |
| 13.8 | 0.004 | 0.004 | 0.001 | 0.000 | 0.000 | 0.000 | 0.205 | 0.001 | 0.000 | 216 | 16.6 |
| 14.0 | 0.005 | 0.002 | 0.001 | 0.000 | 0.000 | 0.000 | 0.150 | 0.001 | 0.000 | 161 | 12.3 |
| 14.2 | 0.005 | 0.001 | 0.000 | 0.000 | 0.000 | 0.000 | 0.100 | 0.001 | 0.000 | 111 | 8.52 |
| 14.4 | 0.004 | 0.000 | 0.000 | 0.000 | 0.000 | 0.000 | 0.062 | 0.000 | 0.000 | 68.8 | 5.26 |
| 14.6 | 0.001 | 0.000 | 0.000 | 0.000 | 0.000 | 0.000 | 0.026 | 0.000 | 0.000 | 34.9 | 2.67 |
| 14.8 | 0.000 | 0.000 | 0.000 | 0.000 | 0.000 | 0.000 | 0.004 | 0.000 | 0.000 | 12.9 | 0.99 |
| 17.6 | 0.000 | 0.000 | 0.000 | 0.000 | 0.036 | 0.000 | 0.000 | 0.000 | 0.000 | 563 | 17.3 |
| 17.8 | 0.000 | 0.000 | 0.000 | 0.000 | 0.628 | 0.000 | 0.001 | 0.000 | 0.000 | 1690 | 51.8 |
| 18.0 | 0.000 | 0.000 | 0.000 | 0.000 | 2.416 | 0.000 | 0.003 | 0.001 | 0.000 | 2820 | 86.6 |
| 18.2 | 0.000 | 0.000 | 0.000 | 0.000 | 2.030 | 0.000 | 0.003 | 0.001 | 0.000 | 2630 | 80.8 |
| 18.4 | 0.000 | 0.000 | 0.000 | 0.000 | 0.351 | 0.000 | 0.001 | 0.000 | 0.000 | 1360 | 41.9 |
| 18.6 | 0.000 | 0.000 | 0.000 | 0.000 | 0.012 | 0.000 | 0.000 | 0.000 | 0.000 | 392 | 12 |
| 27.2 | 0.000 | 0.000 | 0.000 | 0.000 | 0.000 | 0.000 | 0.000 | 0.000 | 0.001 | 725 | 30.2 |
| 27.4 | 0.000 | 0.000 | 0.000 | 0.000 | 0.000 | 0.000 | 0.000 | 0.000 | 0.105 | 3590 | 150 |
| 27.6 | 0.000 | 0.000 | 0.000 | 0.000 | 0.000 | 0.000 | 0.000 | 0.000 | 1.680 | 9720 | 405 |
| 27.8 | 0.000 | 0.000 | 0.000 | 0.000 | 0.000 | 0.000 | 0.000 | 0.000 | 4.996 | 14400 | 598 |
| 28.0 | 0.000 | 0.000 | 0.000 | 0.000 | 0.000 | 0.000 | 0.000 | 0.000 | 2.753 | 11600 | 483 |
| 28.2 | 0.000 | 0.000 | 0.000 | 0.000 | 0.000 | 0.000 | 0.000 | 0.000 | 0.277 | 5140 | 214 |
| 28.4 | 0.000 | 0.000 | 0.000 | 0.000 | 0.000 | 0.000 | 0.000 | 0.000 | 0.005 | 1610 | 67 |
| 28.6 | 0.000 | 0.000 | 0.000 | 0.000 | 0.000 | 0.000 | 0.000 | 0.000 | 0.026 | 2720 | 113 |
| 28.8 | 0.000 | 0.000 | 0.000 | 0.000 | 0.000 | 0.000 | 0.000 | 0.000 | 0.753 | 9820 | 409 |
| 29.0 | 0.000 | 0.001 | 0.000 | 0.000 | 0.000 | 0.000 | 0.000 | 0.000 | 5.043 | 21600 | 901 |
| 29.2 | 0.000 | 0.002 | 0.001 | 0.000 | 0.000 | 0.000 | 0.000 | 0.000 | 8.953 | 27600 | 1150 |
| 29.4 | 0.000 | 0.001 | 0.000 | 0.000 | 0.000 | 0.000 | 0.000 | 0.000 | 4.338 | 20300 | 844 |
| 29.6 | 0.000 | 0.000 | 0.000 | 0.000 | 0.000 | 0.000 | 0.000 | 0.000 | 0.506 | 8550 | 356 |
| 29.8 | 0.000 | 0.000 | 0.000 | 0.000 | 0.000 | 0.000 | 0.000 | 0.000 | 0.012 | 2050 | 85.6 |

The peaks at 1.5 keV are below. A peak's place in LAK is the energy that has the same share of the electrons above it.

| Phase | Binding energy (eV) | In LAK (eV) | Height (b/eV per atom) | Made of |
| --- | --- | --- | --- | --- |
| S1 | 1.0 ± <0.1 | 1.0 | 509 | Po p 78% |
| S1 | 4.3 ± 0.1 | 4.4 | 220 | Po p 77% |
| S1 | 11.8 ± 0.2 | 12.0 | 448 | Po s 97% |
| S1 | 13.0 ± 0.2 | 13.2 | 420 | Po s 98% |
| S1 | 18.1 ± 0.3 | 18.4 | 2930 | Sr p 100% |
| S1 | 27.8 ± 0.5 | 28.3 | 14400 | Po d 100% |
| S1 | 29.2 ± 0.5 | 29.7 | 27600 | Po d 100% |

## SrPo, a competing phase

In r²SCAN, on a 7×7×7 mesh, the highest filled level is at 1.9664 eV. The settings and the last cycles are below, and then, as a sample of VASP's projections, those of the highest filled band at the first k-point. The atoms are 1 Sr, 1 Po, in that order.

```
ENCUT = 500
ISMEAR = 0
SIGMA = 0.03
METAGGA = R2SCAN
LORBIT = 1
RWIGS = 1.45 1.4

       N       E                     dE             d eps       ncg     rms          rms(c)
DAV:   6    -0.827159177248E+02   -0.47438E-05   -0.36991E-05  1856   0.658E-02    0.304E-02
DAV:   7    -0.827159175038E+02    0.22105E-06   -0.14036E-06  1760   0.119E-02
   1 F= -.82715918E+02 E0= -.82715918E+02  d E =-.448679-174

band    14 # energy    1.96644518 # occ.  2.00000000
ion      s     py     pz     px    dxy    dyz    dz2    dxz  x2-y2  fy3x2   fxyz   fyz2    fz3   fxz2   fzx2    fx3    tot
    1  0.000  0.002  0.005  0.004  0.000  0.000  0.000  0.000  0.000  0.001  0.000  0.000  0.003  0.001  0.000  0.001  0.018
    2  0.000  0.091  0.223  0.167  0.000  0.000  0.000  0.000  0.000  0.000  0.000  0.000  0.000  0.000  0.000  0.000  0.482
tot    0.000  0.093  0.229  0.171  0.000  0.000  0.000  0.000  0.000  0.001  0.000  0.000  0.003  0.001  0.000  0.001  0.500
```

In LAK, on a 7×7×7 mesh, the highest filled level is at 2.2958 eV. The settings and the last cycles are below, and then, as a sample of VASP's projections, those of the highest filled band at the first k-point. The atoms are 1 Sr, 1 Po, in that order.

```
ENCUT = 500
ISMEAR = 0
SIGMA = 0.03
METAGGA = LAK
LORBIT = 1
RWIGS = 1.45 1.4

       N       E                     dE             d eps       ncg     rms          rms(c)
DAV:  10     0.663886166386E+02    0.56544E-05   -0.41122E-06  1600   0.125E-02    0.446E-02
DAV:  11     0.663886170782E+02    0.43958E-06   -0.75603E-06  1616   0.210E-02
   1 F= 0.66388617E+02 E0= 0.66388617E+02  d E =-.207312E-73

band    14 # energy    2.29577234 # occ.  2.00000000
ion      s     py     pz     px    dxy    dyz    dz2    dxz  x2-y2  fy3x2   fxyz   fyz2    fz3   fxz2   fzx2    fx3    tot
    1  0.000  0.004  0.004  0.004  0.000  0.000  0.000  0.000  0.000  0.001  0.000  0.001  0.002  0.001  0.000  0.001  0.018
    2  0.000  0.155  0.160  0.160  0.000  0.000  0.000  0.000  0.000  0.000  0.000  0.000  0.000  0.000  0.000  0.000  0.476
tot    0.000  0.159  0.164  0.164  0.000  0.000  0.000  0.000  0.000  0.001  0.000  0.001  0.002  0.001  0.000  0.001  0.494
```

The filled states of r²SCAN, per eV and atom, summed from VASP's projections with a Gaussian of standard deviation 0.15 eV, and the two spectra in barns per eV and atom, are below. Rows with next to no filled states are left out.

| Binding energy (eV) | Sr s | Sr p | Sr d | Po s | Po p | Po d | At 1.5 keV | At 6 keV |
| --- | --- | --- | --- | --- | --- | --- | --- | --- |
| -0.2 | 0.000 | 0.000 | 0.000 | 0.000 | 0.005 | 0.000 | 17.6 | 1.25 |
| 0.0 | 0.000 | 0.001 | 0.001 | 0.000 | 0.031 | 0.000 | 52.5 | 3.69 |
| 0.2 | 0.000 | 0.002 | 0.004 | 0.000 | 0.098 | 0.000 | 119 | 8.28 |
| 0.4 | 0.000 | 0.005 | 0.010 | 0.000 | 0.161 | 0.000 | 235 | 16.2 |
| 0.6 | 0.000 | 0.011 | 0.027 | 0.000 | 0.345 | 0.001 | 430 | 29.6 |
| 0.8 | 0.001 | 0.019 | 0.057 | 0.001 | 0.601 | 0.001 | 690 | 47.2 |
| 1.0 | 0.004 | 0.028 | 0.109 | 0.002 | 0.961 | 0.002 | 885 | 60.3 |
| 1.2 | 0.005 | 0.030 | 0.099 | 0.001 | 0.888 | 0.002 | 845 | 57.4 |
| 1.4 | 0.003 | 0.023 | 0.042 | 0.001 | 0.455 | 0.001 | 610 | 41.2 |
| 1.6 | 0.004 | 0.016 | 0.016 | 0.002 | 0.246 | 0.001 | 402 | 27 |
| 1.8 | 0.009 | 0.014 | 0.012 | 0.004 | 0.233 | 0.001 | 334 | 22.5 |
| 2.0 | 0.014 | 0.017 | 0.013 | 0.004 | 0.286 | 0.000 | 363 | 24.6 |
| 2.2 | 0.024 | 0.020 | 0.018 | 0.005 | 0.379 | 0.001 | 393 | 26.8 |
| 2.4 | 0.027 | 0.011 | 0.018 | 0.004 | 0.332 | 0.001 | 343 | 23.6 |
| 2.6 | 0.016 | 0.003 | 0.009 | 0.002 | 0.162 | 0.000 | 225 | 15.6 |
| 2.8 | 0.009 | 0.001 | 0.004 | 0.000 | 0.076 | 0.000 | 114 | 7.95 |
| 3.0 | 0.002 | 0.000 | 0.001 | 0.000 | 0.018 | 0.000 | 44.5 | 3.12 |
| 3.2 | 0.000 | 0.000 | 0.000 | 0.000 | 0.001 | 0.000 | 12.2 | 0.86 |
| 11.2 | 0.000 | 0.000 | 0.000 | 0.002 | 0.000 | 0.000 | 85 | 6.44 |
| 11.4 | 0.000 | 0.002 | 0.000 | 0.085 | 0.000 | 0.000 | 360 | 27.3 |
| 11.6 | 0.001 | 0.020 | 0.003 | 0.842 | 0.000 | 0.000 | 845 | 64.3 |
| 11.8 | 0.002 | 0.036 | 0.005 | 1.674 | 0.000 | 0.000 | 1110 | 84.8 |
| 12.0 | 0.002 | 0.015 | 0.002 | 0.790 | 0.000 | 0.000 | 835 | 63.7 |
| 12.2 | 0.001 | 0.002 | 0.000 | 0.131 | 0.000 | 0.000 | 365 | 27.9 |
| 12.4 | 0.000 | 0.000 | 0.000 | 0.009 | 0.000 | 0.000 | 95.6 | 7.31 |
| 17.0 | 0.000 | 0.002 | 0.000 | 0.000 | 0.000 | 0.000 | 424 | 13 |
| 17.2 | 0.000 | 0.179 | 0.000 | 0.000 | 0.000 | 0.000 | 2030 | 62.3 |
| 17.4 | 0.000 | 2.663 | 0.000 | 0.003 | 0.001 | 0.001 | 5270 | 162 |
| 17.6 | 0.000 | 7.078 | 0.000 | 0.013 | 0.004 | 0.002 | 7470 | 229 |
| 17.8 | 0.000 | 3.416 | 0.000 | 0.009 | 0.002 | 0.001 | 5770 | 177 |
| 18.0 | 0.000 | 0.303 | 0.000 | 0.001 | 0.000 | 0.000 | 2430 | 74.6 |
| 18.2 | 0.000 | 0.005 | 0.000 | 0.000 | 0.000 | 0.000 | 557 | 17.1 |
| 27.2 | 0.000 | 0.000 | 0.000 | 0.000 | 0.000 | 0.020 | 3830 | 159 |
| 27.4 | 0.000 | 0.000 | 0.000 | 0.000 | 0.000 | 0.991 | 14900 | 619 |
| 27.6 | 0.000 | 0.000 | 0.000 | 0.000 | 0.000 | 8.361 | 31200 | 1300 |
| 27.8 | 0.000 | 0.000 | 0.000 | 0.000 | 0.000 | 12.063 | 35500 | 1480 |
| 28.0 | 0.000 | 0.000 | 0.000 | 0.000 | 0.000 | 2.978 | 21800 | 908 |
| 28.2 | 0.000 | 0.000 | 0.000 | 0.000 | 0.000 | 0.126 | 7250 | 302 |
| 28.4 | 0.000 | 0.000 | 0.000 | 0.000 | 0.000 | 0.001 | 1300 | 54.2 |

The peaks at 1.5 keV are below. A peak's place in LAK is the energy that has the same share of the electrons above it.

| Phase | Binding energy (eV) | In LAK (eV) | Height (b/eV per atom) | Made of |
| --- | --- | --- | --- | --- |
| SrPo | 1.1 ± <0.1 | 1.1 | 899 | Po p 88% |
| SrPo | 2.2 ± <0.1 | 2.2 | 393 | Po p 82% |
| SrPo | 11.8 ± 0.2 | 12.0 | 1110 | Po s 96% |
| SrPo | 17.6 ± 0.3 | 17.9 | 7470 | Sr p 100% |
| SrPo | 27.7 ± 0.5 | 28.2 | 36000 | Po d 100% |

## Po, a competing phase

In r²SCAN, on a 10×10×6 mesh, the Fermi level is at 2.6878 eV. The settings and the last cycles are below, and then, as a sample of VASP's projections, those of the highest filled band at the first k-point. The atoms are 3 Po, in that order.

```
ENCUT = 500
ISMEAR = 0
SIGMA = 0.1
METAGGA = R2SCAN
LORBIT = 1
RWIGS = 1.4

       N       E                     dE             d eps       ncg     rms          rms(c)
DAV:   5    -0.178107336335E+03   -0.24977E-05   -0.31052E-05 15840   0.113E-01    0.443E-03
DAV:   6    -0.178107338189E+03   -0.18533E-05   -0.10642E-06  7376   0.269E-02
   1 F= -.17810734E+03 E0= -.17810732E+03  d E =-.378504E-04

band    27 # energy    1.60377425 # occ.  2.00000000
ion      s     py     pz     px    dxy    dyz    dz2    dxz  x2-y2  fy3x2   fxyz   fyz2    fz3   fxz2   fzx2    fx3    tot
    1  0.000  0.122  0.004  0.040  0.001  0.000  0.000  0.001  0.002  0.000  0.001  0.000  0.000  0.000  0.000  0.000  0.171
    2  0.000  0.122  0.004  0.040  0.001  0.000  0.000  0.001  0.002  0.000  0.001  0.000  0.000  0.000  0.000  0.000  0.171
    3  0.000  0.000  0.004  0.156  0.002  0.001  0.000  0.000  0.000  0.000  0.000  0.000  0.000  0.000  0.001  0.000  0.164
tot    0.000  0.245  0.013  0.236  0.003  0.002  0.000  0.002  0.003  0.000  0.001  0.000  0.000  0.000  0.001  0.000  0.506
```

In LAK, on a 10×10×6 mesh, the Fermi level is at 3.1421 eV. The settings and the last cycles are below, and then, as a sample of VASP's projections, those of the highest filled band at the first k-point. The atoms are 3 Po, in that order.

```
ENCUT = 500
ISMEAR = 0
SIGMA = 0.1
METAGGA = LAK
LORBIT = 1
RWIGS = 1.4

       N       E                     dE             d eps       ncg     rms          rms(c)
DAV:   7     0.163352479092E+03   -0.16541E-04   -0.43371E-05 10344   0.468E-02    0.240E-03
DAV:   8     0.163352478243E+03   -0.84906E-06   -0.26869E-06  7128   0.373E-02
   1 F= 0.16335248E+03 E0= 0.16335257E+03  d E =-.188339E-03

band    27 # energy    2.09602495 # occ.  2.00000000
ion      s     py     pz     px    dxy    dyz    dz2    dxz  x2-y2  fy3x2   fxyz   fyz2    fz3   fxz2   fzx2    fx3    tot
    1  0.000  0.122  0.003  0.039  0.001  0.000  0.000  0.001  0.002  0.000  0.001  0.000  0.000  0.000  0.000  0.000  0.168
    2  0.000  0.122  0.003  0.039  0.001  0.000  0.000  0.001  0.002  0.000  0.001  0.000  0.000  0.000  0.000  0.000  0.168
    3  0.000  0.000  0.003  0.155  0.002  0.001  0.000  0.000  0.000  0.000  0.000  0.000  0.000  0.000  0.001  0.000  0.162
tot    0.000  0.243  0.009  0.234  0.003  0.002  0.000  0.002  0.003  0.000  0.001  0.000  0.000  0.000  0.001  0.000  0.499
```

The filled states of r²SCAN, per eV and atom, summed from VASP's projections with a Gaussian of standard deviation 0.15 eV, and the two spectra in barns per eV and atom, are below. Rows with next to no filled states are left out.

| Binding energy (eV) | Po s | Po p | Po d | At 1.5 keV | At 6 keV |
| --- | --- | --- | --- | --- | --- |
| -0.2 | 0.000 | 0.001 | 0.000 | 10.7 | 0.75 |
| 0.0 | 0.001 | 0.012 | 0.000 | 45.2 | 3.18 |
| 0.2 | 0.005 | 0.077 | 0.002 | 127 | 8.88 |
| 0.4 | 0.011 | 0.205 | 0.006 | 250 | 17.5 |
| 0.6 | 0.017 | 0.347 | 0.010 | 370 | 25.9 |
| 0.8 | 0.019 | 0.394 | 0.012 | 439 | 30.8 |
| 1.0 | 0.020 | 0.376 | 0.011 | 463 | 32.5 |
| 1.2 | 0.024 | 0.412 | 0.012 | 466 | 32.7 |
| 1.4 | 0.022 | 0.377 | 0.011 | 446 | 31.3 |
| 1.6 | 0.020 | 0.330 | 0.009 | 415 | 29.2 |
| 1.8 | 0.020 | 0.335 | 0.009 | 396 | 27.9 |
| 2.0 | 0.019 | 0.316 | 0.009 | 384 | 27.1 |
| 2.2 | 0.019 | 0.320 | 0.009 | 372 | 26.2 |
| 2.4 | 0.018 | 0.296 | 0.008 | 355 | 25.1 |
| 2.6 | 0.016 | 0.279 | 0.006 | 345 | 24.5 |
| 2.8 | 0.015 | 0.306 | 0.006 | 349 | 24.9 |
| 3.0 | 0.017 | 0.311 | 0.006 | 363 | 26 |
| 3.2 | 0.017 | 0.325 | 0.006 | 390 | 27.9 |
| 3.4 | 0.018 | 0.384 | 0.006 | 431 | 30.9 |
| 3.6 | 0.019 | 0.452 | 0.007 | 453 | 32.6 |
| 3.8 | 0.014 | 0.382 | 0.005 | 437 | 31.4 |
| 4.0 | 0.012 | 0.353 | 0.005 | 422 | 30.3 |
| 4.2 | 0.011 | 0.395 | 0.006 | 431 | 31 |
| 4.4 | 0.010 | 0.428 | 0.006 | 432 | 31.1 |
| 4.6 | 0.007 | 0.382 | 0.005 | 393 | 28.3 |
| 4.8 | 0.005 | 0.300 | 0.003 | 322 | 23.2 |
| 5.0 | 0.003 | 0.217 | 0.002 | 246 | 17.8 |
| 5.2 | 0.003 | 0.174 | 0.001 | 181 | 13.1 |
| 5.4 | 0.001 | 0.115 | 0.001 | 122 | 8.9 |
| 5.6 | 0.001 | 0.060 | 0.000 | 68.8 | 5.03 |
| 5.8 | 0.000 | 0.015 | 0.000 | 29.2 | 2.14 |
| 6.0 | 0.000 | 0.001 | 0.000 | 8.45 | 0.619 |
| 11.0 | 0.001 | 0.000 | 0.000 | 7.57 | 0.591 |
| 11.2 | 0.013 | 0.000 | 0.000 | 25.6 | 1.99 |
| 11.4 | 0.052 | 0.000 | 0.000 | 59 | 4.59 |
| 11.6 | 0.103 | 0.001 | 0.000 | 102 | 7.98 |
| 11.8 | 0.136 | 0.001 | 0.000 | 154 | 12 |
| 12.0 | 0.207 | 0.003 | 0.000 | 224 | 17.4 |
| 12.2 | 0.294 | 0.004 | 0.000 | 321 | 24.9 |
| 12.4 | 0.400 | 0.005 | 0.001 | 447 | 34.7 |
| 12.6 | 0.638 | 0.008 | 0.002 | 549 | 42.6 |
| 12.8 | 0.610 | 0.008 | 0.002 | 528 | 40.9 |
| 13.0 | 0.288 | 0.004 | 0.001 | 429 | 33.3 |
| 13.2 | 0.330 | 0.005 | 0.001 | 411 | 31.8 |
| 13.4 | 0.524 | 0.008 | 0.002 | 461 | 35.7 |
| 13.6 | 0.463 | 0.007 | 0.002 | 474 | 36.6 |
| 13.8 | 0.407 | 0.006 | 0.002 | 457 | 35.4 |
| 14.0 | 0.417 | 0.006 | 0.001 | 475 | 36.8 |
| 14.2 | 0.533 | 0.007 | 0.002 | 521 | 40.3 |
| 14.4 | 0.572 | 0.007 | 0.002 | 524 | 40.6 |
| 14.6 | 0.442 | 0.005 | 0.001 | 448 | 34.7 |
| 14.8 | 0.306 | 0.003 | 0.001 | 338 | 26.2 |
| 15.0 | 0.227 | 0.002 | 0.000 | 241 | 18.7 |
| 15.2 | 0.156 | 0.001 | 0.000 | 160 | 12.5 |
| 15.4 | 0.078 | 0.000 | 0.000 | 90 | 7 |
| 15.6 | 0.018 | 0.000 | 0.000 | 37.6 | 2.93 |
| 15.8 | 0.001 | 0.000 | 0.000 | 10.6 | 0.824 |
| 29.2 | 0.000 | 0.000 | 0.011 | 3630 | 151 |
| 29.4 | 0.000 | 0.000 | 0.683 | 16800 | 700 |
| 29.6 | 0.000 | 0.000 | 8.086 | 44100 | 1840 |
| 29.8 | 0.000 | 0.000 | 20.982 | 66600 | 2770 |
| 30.0 | 0.001 | 0.000 | 15.273 | 58900 | 2450 |
| 30.2 | 0.000 | 0.000 | 3.799 | 30900 | 1290 |
| 30.4 | 0.000 | 0.000 | 0.271 | 9680 | 403 |
| 30.6 | 0.000 | 0.000 | 0.004 | 1800 | 75 |

The peaks at 1.5 keV are below. A peak's place in LAK is the energy that has the same share of the electrons above it.

| Phase | Binding energy (eV) | In LAK (eV) | Height (b/eV per atom) | Made of |
| --- | --- | --- | --- | --- |
| Po | 1.1 ± <0.1 | 1.1 | 467 | Po p 84%, Po d 12% |
| Po | 3.6 ± 0.1 | 3.7 | 453 | Po p 90% |
| Po | 12.7 ± 0.2 | 12.9 | 557 | Po s 97% |
| Po | 14.3 ± 0.3 | 14.6 | 532 | Po s 97% |
| Po | 29.9 ± 0.5 | 30.4 | 66900 | Po d 100% |

## V, a competing phase

In r²SCAN, on a 18×18×18 mesh, the Fermi level is at 9.9236 eV. The settings and the last cycles are below, and then, as a sample of VASP's projections, those of the highest filled band at the first k-point. The atoms are 1 V, in that order.

```
ENCUT = 500
ISMEAR = 0
SIGMA = 0.1
METAGGA = R2SCAN
LORBIT = 1
RWIGS = 1.45

       N       E                     dE             d eps       ncg     rms          rms(c)
DAV:   4    -0.160819442705E+02   -0.23173E-03   -0.22237E-04  7316   0.143E-01    0.102E-02
DAV:   5    -0.160819435541E+02    0.71639E-06   -0.44643E-06  7422   0.402E-02
   1 F= -.16081944E+02 E0= -.16077858E+02  d E =-.817209E-02

band     5 # energy    2.81320494 # occ.  2.00000000
ion      s     py     pz     px    dxy    dyz    dz2    dxz  x2-y2  fy3x2   fxyz   fyz2    fz3   fxz2   fzx2    fx3    tot
    1  0.746  0.000  0.000  0.000  0.000  0.000  0.000  0.000  0.000  0.000  0.000  0.000  0.000  0.000  0.000  0.000  0.746
```

In LAK, on a 18×18×18 mesh, the Fermi level is at 10.2113 eV. The settings and the last cycles are below, and then, as a sample of VASP's projections, those of the highest filled band at the first k-point. The atoms are 1 V, in that order.

```
ENCUT = 500
ISMEAR = 0
SIGMA = 0.1
METAGGA = LAK
LORBIT = 1
RWIGS = 1.45

       N       E                     dE             d eps       ncg     rms          rms(c)
DAV:   8    -0.288770213526E+01   -0.13348E-05   -0.17214E-07  3090   0.980E-03    0.506E-04
DAV:   9    -0.288770177193E+01    0.36333E-06   -0.10303E-07  2964   0.854E-03
   1 F= -.28877018E+01 E0= -.28834441E+01  d E =-.851532E-02

band     5 # energy    2.90668499 # occ.  2.00000000
ion      s     py     pz     px    dxy    dyz    dz2    dxz  x2-y2  fy3x2   fxyz   fyz2    fz3   fxz2   fzx2    fx3    tot
    1  0.741  0.000  0.000  0.000  0.000  0.000  0.000  0.000  0.000  0.000  0.000  0.000  0.000  0.000  0.000  0.000  0.741
```

The filled states of r²SCAN, per eV and atom, summed from VASP's projections with a Gaussian of standard deviation 0.15 eV, and the two spectra in barns per eV and atom, are below. Rows with next to no filled states are left out.

| Binding energy (eV) | V s | V p | V d | V f | At 1.5 keV | At 6 keV |
| --- | --- | --- | --- | --- | --- | --- |
| -0.4 | 0.000 | 0.002 | 0.010 | 0.000 | 21.3 | 0.201 |
| -0.2 | 0.002 | 0.023 | 0.149 | 0.004 | 76.3 | 0.72 |
| 0.0 | 0.011 | 0.108 | 0.717 | 0.017 | 174 | 1.65 |
| 0.2 | 0.021 | 0.211 | 1.337 | 0.031 | 271 | 2.57 |
| 0.4 | 0.020 | 0.235 | 1.389 | 0.029 | 319 | 2.97 |
| 0.6 | 0.016 | 0.212 | 1.380 | 0.025 | 324 | 2.88 |
| 0.8 | 0.013 | 0.179 | 1.415 | 0.022 | 319 | 2.65 |
| 1.0 | 0.011 | 0.165 | 1.595 | 0.021 | 314 | 2.44 |
| 1.2 | 0.007 | 0.172 | 1.583 | 0.018 | 284 | 2.17 |
| 1.4 | 0.005 | 0.125 | 0.993 | 0.012 | 219 | 1.78 |
| 1.6 | 0.012 | 0.069 | 0.499 | 0.008 | 160 | 1.6 |
| 1.8 | 0.028 | 0.066 | 0.487 | 0.007 | 146 | 1.94 |
| 2.0 | 0.049 | 0.079 | 0.586 | 0.008 | 174 | 2.79 |
| 2.2 | 0.082 | 0.111 | 0.722 | 0.009 | 220 | 3.95 |
| 2.4 | 0.119 | 0.138 | 0.868 | 0.010 | 257 | 5.04 |
| 2.6 | 0.133 | 0.122 | 0.761 | 0.007 | 267 | 5.75 |
| 2.8 | 0.156 | 0.104 | 0.617 | 0.005 | 257 | 6.17 |
| 3.0 | 0.170 | 0.091 | 0.508 | 0.003 | 238 | 6.31 |
| 3.2 | 0.160 | 0.069 | 0.384 | 0.002 | 215 | 6.19 |
| 3.4 | 0.170 | 0.070 | 0.255 | 0.001 | 188 | 5.85 |
| 3.6 | 0.146 | 0.066 | 0.127 | 0.001 | 153 | 5.08 |
| 3.8 | 0.093 | 0.041 | 0.052 | 0.000 | 119 | 4.16 |
| 4.0 | 0.097 | 0.039 | 0.036 | 0.000 | 102 | 3.71 |
| 4.2 | 0.110 | 0.043 | 0.029 | 0.000 | 94.8 | 3.52 |
| 4.4 | 0.083 | 0.030 | 0.017 | 0.000 | 83.2 | 3.15 |
| 4.6 | 0.070 | 0.022 | 0.011 | 0.000 | 73.6 | 2.84 |
| 4.8 | 0.084 | 0.024 | 0.010 | 0.000 | 70.3 | 2.76 |
| 5.0 | 0.078 | 0.021 | 0.007 | 0.000 | 65.4 | 2.61 |
| 5.2 | 0.061 | 0.014 | 0.004 | 0.000 | 57.9 | 2.34 |
| 5.4 | 0.062 | 0.013 | 0.003 | 0.000 | 53.2 | 2.19 |
| 5.6 | 0.065 | 0.012 | 0.002 | 0.000 | 49.7 | 2.07 |
| 5.8 | 0.052 | 0.008 | 0.001 | 0.000 | 44.5 | 1.87 |
| 6.0 | 0.048 | 0.006 | 0.001 | 0.000 | 39.5 | 1.68 |
| 6.2 | 0.047 | 0.005 | 0.000 | 0.000 | 35.2 | 1.52 |
| 6.4 | 0.038 | 0.003 | 0.000 | 0.000 | 30.1 | 1.31 |
| 6.6 | 0.033 | 0.002 | 0.000 | 0.000 | 24.4 | 1.07 |
| 6.8 | 0.025 | 0.001 | 0.000 | 0.000 | 17.9 | 0.794 |
| 7.0 | 0.014 | 0.000 | 0.000 | 0.000 | 10.7 | 0.48 |
| 7.2 | 0.004 | 0.000 | 0.000 | 0.000 | 4.74 | 0.213 |

The peaks at 1.5 keV are below. A peak's place in LAK is the energy that has the same share of the electrons above it.

| Phase | Binding energy (eV) | In LAK (eV) | Height (b/eV per atom) | Made of |
| --- | --- | --- | --- | --- |
| V | 0.5 ± <0.1 | 0.5 | 325 | V d 61%, V p 36% |
| V | 2.6 ± 0.1 | 2.7 | 267 | V d 39%, V s 36%, V p 24% |

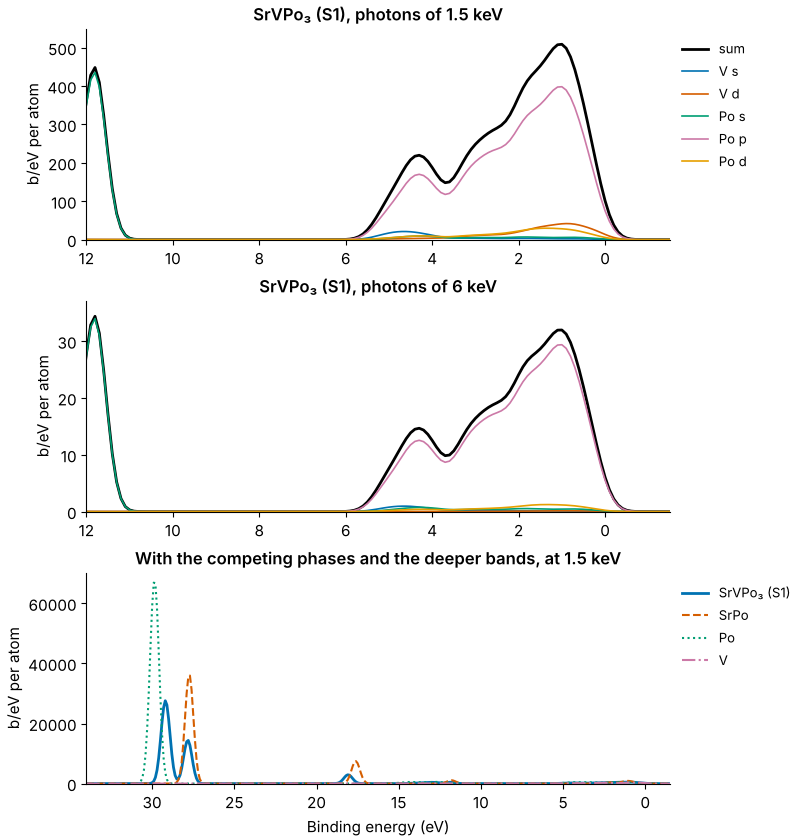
The valence photoemission of SrVPo3 (S1) in r²SCAN without spin–orbit coupling, by orbital at two photon energies, and beside its competing phases. Each crystal's energies are counted from its own valence top, or Fermi level if it has no gap, and lines are drawn 0.6 eV wide. The first two panels are scaled to the upper band, so a deeper peak may run off them.

## Wall times

Each is the whole time from the start to the converged result. Like runs can differ several times over from one machine to another.

```
VASP, r²SCAN, valence states, SrVPo3 (S1), 20 atoms, 500 eV, 6×6×3 k-points: 52.2 min on 16 virtual CPU cores (AMD EPYC)
VASP, LAK, valence states, SrVPo3 (S1), 20 atoms, 500 eV, 6×6×3 k-points: 82.1 min on 16 virtual CPU cores (AMD EPYC)
VASP, r²SCAN, valence states, SrPo, 2 atoms, 500 eV, 7×7×7 k-points: 0.28 min on 16 virtual CPU cores (AMD EPYC)
VASP, LAK, valence states, SrPo, 2 atoms, 500 eV, 7×7×7 k-points: 0.38 min on 16 virtual CPU cores (AMD EPYC)
VASP, r²SCAN, valence states, Po, 3 atoms, 500 eV, 10×10×6 k-points: 0.68 min on 16 virtual CPU cores (AMD EPYC)
VASP, LAK, valence states, Po, 3 atoms, 500 eV, 10×10×6 k-points: 0.78 min on 16 virtual CPU cores (AMD EPYC)
VASP, r²SCAN, valence states, V, 1 atoms, 500 eV, 18×18×18 k-points: 0.18 min on 16 virtual CPU cores (AMD EPYC)
VASP, LAK, valence states, V, 1 atoms, 500 eV, 18×18×18 k-points: 0.13 min on 16 virtual CPU cores (AMD EPYC)
```
